# Growing a film: the amorphous limit and substrates: Tb2H5Cl, polymorph S1

The nominal charges in Tb2H5Cl are Tb +3, H -1 and Cl -1.

Five copies of S1, of 96 atoms each, were melted in the learned potential at 3200 K, which is superheated and no melting point, and held there for 8 ps. Each liquid was relaxed as it stood, and also cooled from 2400 to 640 K at 55 K/ps and then relaxed.

To melt it, the crystal was expanded and heated in steps. The slowest element's mean square displacement in each step, as the median of the five, and then in each held liquid over its second half:
```
1200 K  0.17 Å²
1600 K  0.34 Å²
2000 K  0.54 Å²
2500 K  2.98 Å²
3200 K  14.49 Å²
in the liquids: 13.1 16.4 20.7 18.7 14.3 Å²
```

Energies in meV/atom at 0 K. Strongest Bragg peak (S1 has 0.98; above 0.5 not counted as a glass). Share of the nominal anions bonded to another one.
```
melt  quench   E - E(S1)  V/V(S1)  Bragg peak  paired anions
   1  at once     +222.4     1.12        0.15           0.08
   2  at once     +200.1     1.04        0.18           0.08
   3  at once     +193.1     1.06        0.13           0.11
   4  at once     +225.5     1.07        0.14           0.14
   5  at once     +163.8     1.07        0.32           0.08  not fully relaxed
   1  cooled      +149.5     1.09        0.18           0.08
   2  cooled      +158.7     1.12        0.17           0.08
   3  cooled      +135.6     1.05        0.16           0.06
   4  cooled      +156.3     1.07        0.46           0.08
   5  cooled      +152.6     1.04        0.20           0.08
at once: 5 glasses, lowest +163.8, mean +201.0, standard deviation 25.0
cooled: 5 glasses, lowest +135.6, mean +150.5, standard deviation 9.1
```

The samples are small and were cooled in picoseconds, so a real amorphous film would lie lower, and the limit is an upper bound. The standard deviation is between melts, and leaves out the error of the potential. Only lattices were compared, with nothing calculated of the interface or of reactions at it. Matches in large cells often arise by chance. The glasses have more bonds between anions than the crystal, so they aren't quite the same compound in another arrangement. The potential's own check rates its energies of these glasses as unusually uncertain.

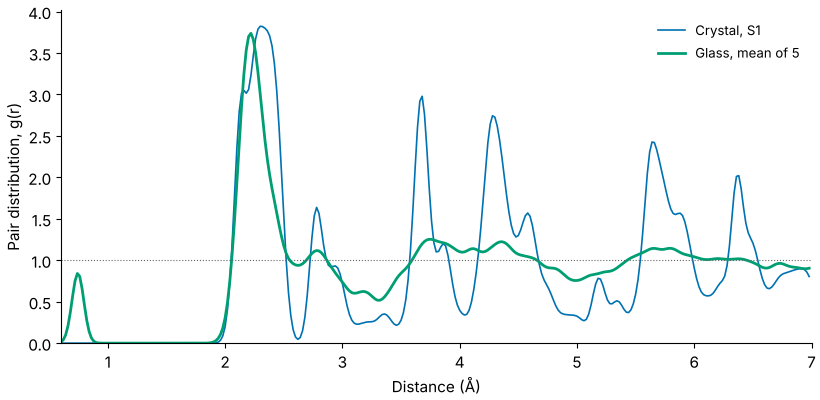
The pair distribution of all atoms in S1 and in the cooled glasses, broadened by 0.05 Å.

Each close polymorph's matches follow. Planes are indexed in the conventional cell on the first line, and a positive strain stretches the film.

```
S1: P1, a b c 6.385 6.385 16.503, angles 82.6 86.3 60.0, from DFT
substrate  face        film plane  cells, film:substrate  area (Å²)  film's strains (%)
ZnO        (0 0 0 1)   (0 0 1)                       1:4       36.2  +1.20 +1.20
AlN        (0 0 0 1)   (0 0 1)                       1:4       33.3  -2.85 -2.86
LiF        (0 0 1)     (0 1 0)                      1:13      102.8  -0.38 -1.85
substrates that match: 3 of 29
```

```
S2: P3, a b c 6.384 6.384 16.385, angles 90.0 90.0 120.0, from DFT
substrate  face        film plane  cells, film:substrate  area (Å²)  film's strains (%)
ZnO        (0 0 0 1)   (0 0 1)                       1:4       36.2  +1.22 +1.22
AlN        (0 0 0 1)   (0 0 1)                       1:4       33.3  -2.84 -2.84
LiF        (0 0 1)     (0 1 1)                      1:14      110.7  +2.64 -2.28
substrates that match: 3 of 29
```

```
S4: P1, a b c 3.693 3.693 65.402, angles 90.0 90.0 60.0, from DFT
substrate  face        film plane  cells, film:substrate  area (Å²)  film's strains (%)
ZnO        (0 0 0 1)   (0 0 1)                       3:4       36.2  +1.02 +1.01
substrates that match: 1 of 29
```

```
S6: Cm, a b c 6.397 3.693 65.492, angles 90.0 91.9 90.0, from DFT
substrate  face        film plane  cells, film:substrate  area (Å²)  film's strains (%)
ZnO        (0 0 0 1)   (0 0 1)                       3:4       36.2  +1.02 +1.01
substrates that match: 1 of 29
```

```
S5: C2/c, a b c 6.397 3.693 65.469, angles 90.0 91.9 90.0, from DFT
substrate  face        film plane  cells, film:substrate  area (Å²)  film's strains (%)
ZnO        (0 0 0 1)   (0 0 1)                       3:4       36.2  +1.02 +1.02
substrates that match: 1 of 29
```

```
S12: Cm, a b c 6.385 3.687 65.354, angles 90.0 91.9 90.0, from DFT
substrate  face        film plane  cells, film:substrate  area (Å²)  film's strains (%)
ZnO        (0 0 0 1)   (0 0 1)                       3:4       36.2  +1.20 +1.19
AlN        (0 0 0 1)   (0 0 1)                       3:4       33.3  -2.85 -2.86
substrates that match: 2 of 29
```

```
S11: R3m, a b c 3.690 3.690 195.773, angles 90.0 90.0 120.0, from DFT
substrate  face        film plane  cells, film:substrate  area (Å²)  film's strains (%)
ZnO        (0 0 0 1)   (0 0 1)                       3:4       36.2  +1.11 +1.11
AlN        (0 0 0 1)   (0 0 1)                       3:4       33.3  -2.94 -2.94
substrates that match: 2 of 29
```

```
S13: P1, a b c 3.690 3.690 49.009, angles 87.9 87.8 60.0, from DFT
substrate  face        film plane  cells, film:substrate  area (Å²)  film's strains (%)
ZnO        (0 0 0 1)   (0 0 1)                       3:4       36.2  +1.12 +1.10
AlN        (0 0 0 1)   (0 0 1)                       3:4       33.3  -2.93 -2.95
substrates that match: 2 of 29
```

```
S16: Cm, a b c 6.391 3.690 65.523, angles 90.0 91.9 90.0, from DFT
substrate  face        film plane  cells, film:substrate  area (Å²)  film's strains (%)
ZnO        (0 0 0 1)   (0 0 1)                       3:4       36.2  +1.11 +1.11
AlN        (0 0 0 1)   (0 0 1)                       3:4       33.3  -2.94 -2.94
substrates that match: 2 of 29
```

Those substrates' conventional cells, in Å, as relaxed in r²SCAN+rVV10:
```
ZnO      P6_3mc    3.231 3.231 5.201
AlN      P6_3mc    3.101 3.101 4.969
LiF      Fm-3m     3.977 3.977 3.977
```
